# Ion migration and ionic conductivity: Na5SbO, polymorph S1

The nominal charges in Na5SbO are Na +1, Sb -3 and O -2.

Barriers to a vacancy's hops by the climbing-image nudged elastic band, and its diffusion by molecular dynamics, in a learned interatomic potential that is given the cell's charge. It asks whether any ion moves easily enough to conduct. Only single vacancies are followed. Interstitials, the cost of making a vacancy, its trapping by dopants, grain boundaries and electronic conduction are left out, and the nuclei are classical. Runs with vacancies were made only for Na, which needn't be the most mobile ion. One hop of Na was checked in DFT.

## The cell

The hops below are between the numbered atoms of the cell as the potential relaxed it.

Relaxed again in the learned potential, the cell has 28 atoms, with a = 5.909, b = 6.332 and c = 16.026 Å, α = 90.0°, β = 90.0° and γ = 90.0°. Its volume is 21.412 Å³ per atom, 0.9% more than in r²SCAN+rVV10. This is the smallest cell with its shortest edges, and all directions below refer to it.

| Atom | Element | x | y | z |
| --- | --- | --- | --- | --- |
| 1 | O | 0.2418 | 0.7500 | 0.1798 |
| 2 | O | 0.2582 | 0.2500 | 0.6798 |
| 3 | O | 0.7582 | 0.2500 | 0.8202 |
| 4 | O | 0.7418 | 0.7500 | 0.3202 |
| 5 | Na | 0.0135 | 0.9725 | 0.2551 |
| 6 | Na | 0.5135 | 0.9725 | 0.2449 |
| 7 | Na | 0.9865 | 0.0275 | 0.7449 |
| 8 | Na | 0.4865 | 0.0275 | 0.7551 |
| 9 | Na | 0.1880 | 0.4921 | 0.5778 |
| 10 | Na | 0.6880 | 0.0079 | 0.9222 |
| 11 | Na | 0.8120 | 0.5079 | 0.4222 |
| 12 | Na | 0.3120 | 0.9921 | 0.0778 |
| 13 | Na | 0.3120 | 0.5079 | 0.0778 |
| 14 | Na | 0.4056 | 0.7500 | 0.4076 |
| 15 | Na | 0.0944 | 0.2500 | 0.9076 |
| 16 | Na | 0.1880 | 0.0079 | 0.5778 |
| 17 | Na | 0.6880 | 0.4921 | 0.9222 |
| 18 | Na | 0.5944 | 0.2500 | 0.5924 |
| 19 | Na | 0.9056 | 0.7500 | 0.0924 |
| 20 | Na | 0.8120 | 0.9921 | 0.4222 |
| 21 | Na | 0.0135 | 0.5275 | 0.2551 |
| 22 | Na | 0.5135 | 0.5275 | 0.2449 |
| 23 | Na | 0.9865 | 0.4725 | 0.7449 |
| 24 | Na | 0.4865 | 0.4725 | 0.7551 |
| 25 | Sb | 0.2178 | 0.7500 | 0.9011 |
| 26 | Sb | 0.7178 | 0.7500 | 0.5989 |
| 27 | Sb | 0.7822 | 0.2500 | 0.0989 |
| 28 | Sb | 0.2822 | 0.2500 | 0.4011 |

## Hops of an Na vacancy

Taking out one Na ion leaves a cell of charge -1, by the nominal charges, and that was given to the potential. The box was 2×2×1 cells, with 112 sites and a width of 11.8 Å. All energies are differences at one charge. In Pnma the cell's 20 Na sites are of 3 kinds, with 54 distinct hops of up to 6.5 Å. The shortest, and any others needed to join the sites, were calculated, 15 in all. A longer hop, or a way through another element's sites, can be easier, so the barriers below are upper bounds in that respect.

For each hop both ends were relaxed, and a band of seven images between them was relaxed with its highest image climbing to the saddle, until no nudged force was over 0.03 eV/Å. Each band follows, with the moving ion's fractional coordinates. Energies are measured from the lowest point of all the bands, which is the vacancy's lowest form and can lie between two sites. A band can settle on a ridge or fail to converge, so those that failed, and those within 0.25 eV of the highest crossing, were tried twice more from other starts. The lowest is kept.

In hops 2 and 5 the ends merged: once they were relaxed, no atom differed by 0.5 Å between them. There is then no real hop, since the two sites share one split vacancy, and such a pair counts as joined.

Hop 1 takes the ion from the site of atom 23 in cell [0 0 0] to that of atom 7. At the highest image its neighbours are O at 2.38, Na at 2.81, Na at 2.81, Na at 2.88, Sb at 3.30, Sb at 3.31 Å. The tries that converged had saddles at 0.537, 0.537 and 0.538 eV.

| Path (Å) | x | y | z | Energy (eV) |
| --- | --- | --- | --- | --- |
| 0.00 | 0.998 | 0.467 | 0.752 | 0.003 |
| 1.14 | 1.047 | 0.417 | 0.788 | 0.123 |
| 2.27 | 1.097 | 0.333 | 0.837 | 0.322 |
| 3.40 | 1.084 | 0.279 | 0.890 | 0.418 |
| 4.53 | 1.071 | 0.251 | 0.904 | 0.537 |
| 5.70 | 1.082 | 0.226 | 0.893 | 0.424 |
| 6.87 | 1.103 | 0.177 | 0.841 | 0.328 |
| 8.05 | 1.051 | 0.086 | 0.791 | 0.134 |
| 9.24 | 0.997 | 0.032 | 0.752 | 0.003 |

Hop 3 takes the ion from the site of atom 20 in cell [−1 0 0] to that of atom 5. At the highest image its neighbours are O at 2.16, Sb at 2.98, Na at 3.11, Na at 3.18, Na at 3.23, Na at 3.38 Å. The tries that converged had saddles at 0.303, 0.302 and 0.302 eV.

| Path (Å) | x | y | z | Energy (eV) |
| --- | --- | --- | --- | --- |
| 0.00 | -0.188 | 0.990 | 0.420 | 0.003 |
| 0.66 | -0.160 | 0.990 | 0.410 | 0.058 |
| 1.33 | -0.134 | 0.993 | 0.395 | 0.170 |
| 1.99 | -0.106 | 0.997 | 0.376 | 0.264 |
| 2.64 | -0.072 | 0.999 | 0.350 | 0.302 |
| 3.36 | -0.025 | 0.988 | 0.319 | 0.253 |
| 4.07 | 0.012 | 0.969 | 0.294 | 0.109 |
| 4.78 | 0.023 | 0.970 | 0.280 | 0.030 |
| 5.49 | 0.023 | 0.974 | 0.268 | 0.002 |

Hop 4 takes the ion from the site of atom 6 in cell [−1 0 0] to that of atom 5. At the highest image its neighbours are O at 2.19, Na at 2.86, Sb at 3.06, Na at 3.26, Na at 3.28, Na at 3.33 Å.

| Path (Å) | x | y | z | Energy (eV) |
| --- | --- | --- | --- | --- |
| 0.00 | -0.485 | 0.969 | 0.241 | 0.003 |
| 1.17 | -0.508 | 0.974 | 0.247 | 0.156 |
| 2.35 | -0.484 | 0.978 | 0.247 | 0.355 |
| 3.54 | -0.400 | 0.998 | 0.251 | 0.485 |
| 4.73 | -0.232 | 1.029 | 0.258 | 0.615 |
| 5.82 | -0.077 | 0.984 | 0.250 | 0.441 |
| 6.91 | -0.041 | 0.975 | 0.250 | 0.307 |
| 8.00 | -0.015 | 0.975 | 0.254 | 0.130 |
| 9.09 | 0.023 | 0.977 | 0.263 | 0.003 |

Hop 6 takes the ion from the site of atom 20 in cell [0 0 0] to that of atom 11. At the highest image its neighbours are O at 2.20, Na at 2.69, Na at 3.02, Na at 3.02, Sb at 3.11, Na at 3.15 Å. The tries that converged had saddles at 0.378, 0.379 and 0.379 eV.

| Path (Å) | x | y | z | Energy (eV) |
| --- | --- | --- | --- | --- |
| 0.00 | 0.741 | 0.983 | 0.419 | 0.003 |
| 0.81 | 0.790 | 0.989 | 0.420 | 0.041 |
| 1.63 | 0.843 | 0.953 | 0.423 | 0.133 |
| 2.47 | 0.892 | 0.864 | 0.425 | 0.275 |
| 3.32 | 0.912 | 0.750 | 0.425 | 0.378 |
| 4.17 | 0.892 | 0.636 | 0.425 | 0.275 |
| 5.02 | 0.843 | 0.547 | 0.423 | 0.133 |
| 5.84 | 0.790 | 0.511 | 0.420 | 0.041 |
| 6.65 | 0.742 | 0.516 | 0.419 | 0.003 |

Hop 7 takes the ion from the site of atom 16 in cell [0 1 0] to that of atom 9. At the highest image its neighbours are Sb at 3.09, Sb at 3.12, Na at 3.17, Na at 3.27, Na at 3.29, Na at 3.43 Å. The tries that converged had saddles at 0.475, 0.475 and 0.474 eV.

| Path (Å) | x | y | z | Energy (eV) |
| --- | --- | --- | --- | --- |
| 0.00 | 0.193 | 0.994 | 0.579 | 0.002 |
| 0.73 | 0.196 | 0.971 | 0.582 | 0.032 |
| 1.46 | 0.205 | 0.933 | 0.586 | 0.127 |
| 2.19 | 0.210 | 0.850 | 0.586 | 0.358 |
| 2.92 | 0.211 | 0.752 | 0.583 | 0.474 |
| 3.62 | 0.210 | 0.658 | 0.585 | 0.377 |
| 4.33 | 0.206 | 0.574 | 0.587 | 0.149 |
| 5.06 | 0.198 | 0.532 | 0.582 | 0.041 |
| 5.79 | 0.192 | 0.508 | 0.579 | 0.004 |

Hop 8 takes the ion from the site of atom 11 in cell [−1 0 0] to that of atom 9. At the highest image its neighbours are Sb at 2.96, Sb at 2.97, Na at 3.33, Na at 3.35, Na at 3.41, Na at 3.41 Å. The tries that converged had saddles at 0.423, 0.422 and 0.421 eV.

| Path (Å) | x | y | z | Energy (eV) |
| --- | --- | --- | --- | --- |
| 0.00 | -0.162 | 0.515 | 0.429 | 0.004 |
| 0.65 | -0.131 | 0.532 | 0.435 | 0.034 |
| 1.31 | -0.096 | 0.541 | 0.445 | 0.122 |
| 1.98 | -0.048 | 0.524 | 0.471 | 0.327 |
| 2.66 | 0.002 | 0.501 | 0.500 | 0.421 |
| 3.35 | 0.053 | 0.477 | 0.530 | 0.319 |
| 4.04 | 0.101 | 0.461 | 0.556 | 0.109 |
| 4.72 | 0.136 | 0.472 | 0.566 | 0.026 |
| 5.40 | 0.171 | 0.491 | 0.573 | 0.003 |

Hop 9 takes the ion from the site of atom 12 in cell [0 0 0] to that of atom 5. At the highest image its neighbours are O at 2.19, Na at 2.59, Na at 2.84, Sb at 2.98, Na at 3.37, Na at 3.39 Å.

| Path (Å) | x | y | z | Energy (eV) |
| --- | --- | --- | --- | --- |
| 0.00 | 0.239 | 0.977 | 0.079 | 0.003 |
| 1.38 | 0.287 | 0.970 | 0.075 | 0.184 |
| 2.76 | 0.299 | 0.984 | 0.080 | 0.370 |
| 4.13 | 0.267 | 1.039 | 0.103 | 0.510 |
| 5.48 | 0.178 | 1.077 | 0.166 | 0.685 |
| 6.51 | 0.107 | 1.052 | 0.213 | 0.488 |
| 7.53 | 0.038 | 0.991 | 0.245 | 0.205 |
| 8.54 | 0.010 | 0.966 | 0.254 | 0.055 |
| 9.53 | -0.003 | 0.966 | 0.250 | 0.003 |

Hop 10 takes the ion from the site of atom 14 in cell [0 0 0] to that of atom 9. At the highest image its neighbours are Na at 2.97, Sb at 3.07, Sb at 3.20, Na at 3.25, Na at 3.28, Na at 3.39 Å. The tries that converged had saddles at 0.341, 0.341 and 0.342 eV.

| Path (Å) | x | y | z | Energy (eV) |
| --- | --- | --- | --- | --- |
| 0.00 | 0.402 | 0.751 | 0.405 | 0.003 |
| 0.65 | 0.408 | 0.747 | 0.408 | 0.031 |
| 1.30 | 0.408 | 0.739 | 0.416 | 0.094 |
| 1.94 | 0.381 | 0.726 | 0.433 | 0.197 |
| 2.57 | 0.338 | 0.705 | 0.457 | 0.296 |
| 3.21 | 0.302 | 0.671 | 0.483 | 0.341 |
| 4.02 | 0.262 | 0.613 | 0.518 | 0.293 |
| 4.85 | 0.238 | 0.549 | 0.552 | 0.130 |
| 5.68 | 0.208 | 0.499 | 0.572 | 0.002 |

Hop 11 takes the ion from the site of atom 21 in cell [0 1 0] to that of atom 5. At the highest image its neighbours are Sb at 2.96, Sb at 3.05, Na at 3.18, Na at 3.18, Na at 3.38, Na at 3.38 Å.

| Path (Å) | x | y | z | Energy (eV) |
| --- | --- | --- | --- | --- |
| 0.00 | 0.011 | 1.528 | 0.253 | 0.003 |
| 0.93 | 0.014 | 1.506 | 0.253 | 0.114 |
| 1.86 | 0.032 | 1.461 | 0.248 | 0.325 |
| 2.78 | 0.057 | 1.370 | 0.240 | 0.657 |
| 3.71 | 0.054 | 1.250 | 0.241 | 0.870 |
| 4.68 | 0.057 | 1.127 | 0.241 | 0.666 |
| 5.64 | 0.030 | 1.036 | 0.249 | 0.326 |
| 6.61 | 0.013 | 0.995 | 0.253 | 0.111 |
| 7.57 | 0.012 | 0.972 | 0.253 | 0.003 |

Hop 12 takes the ion from the site of atom 21 in cell [0 0 0] to that of atom 14. At the highest image its neighbours are O at 2.35, O at 2.37, Na at 2.71, Na at 2.75, Na at 2.84, Na at 2.91 Å. The tries that converged had saddles at 0.280, 0.281 and 0.282 eV.

| Path (Å) | x | y | z | Energy (eV) |
| --- | --- | --- | --- | --- |
| 0.00 | 0.015 | 0.529 | 0.257 | 0.000 |
| 0.66 | 0.045 | 0.555 | 0.275 | 0.054 |
| 1.33 | 0.083 | 0.595 | 0.294 | 0.176 |
| 2.00 | 0.122 | 0.637 | 0.312 | 0.260 |
| 2.67 | 0.158 | 0.683 | 0.328 | 0.280 |
| 3.39 | 0.197 | 0.719 | 0.341 | 0.252 |
| 4.09 | 0.274 | 0.738 | 0.349 | 0.155 |
| 4.79 | 0.337 | 0.749 | 0.358 | 0.023 |
| 5.47 | 0.383 | 0.753 | 0.383 | 0.003 |

Hop 13 takes the ion from the site of atom 14 in cell [1 0 0] to that of atom 11. At the highest image its neighbours are O at 2.97, Na at 3.02, Na at 3.02, Sb at 3.19, Sb at 3.20, Na at 3.20 Å. The tries that converged had saddles at 0.134, 0.136 and 0.136 eV.

| Path (Å) | x | y | z | Energy (eV) |
| --- | --- | --- | --- | --- |
| 0.00 | 1.408 | 0.756 | 0.409 | 0.003 |
| 0.86 | 1.355 | 0.751 | 0.399 | 0.039 |
| 1.72 | 1.235 | 0.751 | 0.392 | 0.134 |
| 2.60 | 1.129 | 0.754 | 0.398 | 0.081 |
| 3.46 | 1.114 | 0.729 | 0.401 | 0.084 |
| 4.32 | 1.059 | 0.690 | 0.412 | 0.098 |
| 5.18 | 0.983 | 0.626 | 0.421 | 0.071 |
| 6.03 | 0.896 | 0.558 | 0.424 | 0.019 |
| 6.89 | 0.825 | 0.511 | 0.423 | 0.001 |

Hop 15 takes the ion from the site of atom 11 in cell [−1 0 0] to that of atom 5. At the highest image its neighbours are O at 2.23, Na at 2.87, Na at 2.90, Na at 2.94, Sb at 3.03, Na at 3.13 Å. The tries that converged had saddles at 0.464, 0.464 and 0.464 eV.

| Path (Å) | x | y | z | Energy (eV) |
| --- | --- | --- | --- | --- |
| 0.00 | -0.188 | 0.505 | 0.420 | 0.003 |
| 1.66 | -0.086 | 0.568 | 0.417 | 0.225 |
| 3.31 | 0.022 | 0.646 | 0.404 | 0.464 |
| 4.91 | 0.110 | 0.717 | 0.381 | 0.236 |
| 6.53 | 0.154 | 0.777 | 0.355 | 0.159 |
| 8.17 | 0.105 | 0.875 | 0.318 | 0.158 |
| 9.80 | 0.028 | 0.975 | 0.271 | 0.083 |
| 11.43 | 0.022 | 0.984 | 0.267 | 0.082 |
| 13.06 | 0.020 | 0.985 | 0.262 | 0.003 |

A hop's forward barrier is its saddle less its start, and its backward one the saddle less its end. The last column is the furthest that any other atom ends from where it began, which is large when the hop rearranges its surroundings.

| Hop | Length (Å) | Start (eV) | Saddle (eV) | End (eV) | Forward (eV) | Back (eV) | Steps | Others move (Å) |
| --- | --- | --- | --- | --- | --- | --- | --- | --- |
| 1 | 2.82 | 0.003 | 0.537 | 0.003 | 0.534 | 0.534 | 47 | 2.73 |
| 2 | 2.86 | 0.002 | ends merged | 0.002 |  |  |  | 0.20 |
| 3 | 2.93 | 0.003 | 0.302 | 0.002 | 0.299 | 0.299 | 41 | 2.49 |
| 4 | 2.96 | 0.003 | 0.615 | 0.003 | 0.612 | 0.612 | 66 | 2.84 |
| 5 | 3.03 | 0.001 | ends merged | 0.003 |  |  |  | 0.14 |
| 6 | 3.07 | 0.003 | 0.378 | 0.003 | 0.376 | 0.375 | 38 | 2.58 |
| 7 | 3.27 | 0.002 | 0.474 | 0.004 | 0.472 | 0.470 | 40 | 2.14 |
| 8 | 3.34 | 0.004 | 0.421 | 0.003 | 0.417 | 0.418 | 40 | 2.09 |
| 9 | 3.35 | 0.003 | 0.685 | 0.003 | 0.682 | 0.682 | 46 | 2.91 |
| 10 | 3.43 | 0.003 | 0.341 | 0.002 | 0.338 | 0.339 | 47 | 2.16 |
| 11 | 3.51 | 0.003 | 0.870 | 0.003 | 0.867 | 0.866 | 44 | 2.89 |
| 12 | 3.65 | 0.000 | 0.280 | 0.003 | 0.280 | 0.277 | 42 | 2.84 |
| 13 | 3.83 | 0.003 | 0.134 | 0.001 | 0.130 | 0.133 | 73 | 2.09 |
| 14 | 4.09 | did not converge |  |  |  |  |  |  |
| 15 | 4.15 | 0.003 | 0.464 | 0.003 | 0.461 | 0.461 | 76 | 2.49 |

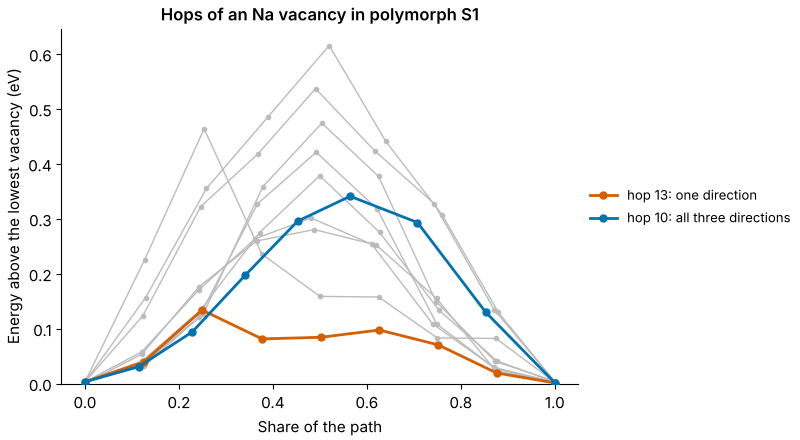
The energy along the ten lowest hops of an Na vacancy in polymorph S1, with a point for each image of the band. Those whose ends merged are left out. The coloured ones are those that first open a way across the crystal.

The ends also give a vacancy's energy on each kind of site. Where the lowest and highest differ, the vacancy can relax in more than one way.

| Atoms | Lowest end (eV) | Highest end (eV) |
| --- | --- | --- |
| 14, 15, 18 and 19 | 0.000 | 0.002 |
| 9, 10, 11, 12, 13, 16, 17 and 20 | 0.002 | 0.004 |
| 5, 6, 7, 8, 21, 22, 23 and 24 | 0.003 | 0.003 |

An easy hop may only rattle a vacancy between two sites. So the hops and their copies under the symmetry were added in order of their saddles, until they joined a site to its own image in another cell. That saddle, measured from the lowest vacancy, is the barrier to crossing the crystal.

| Crosses | Barrier (eV) | Set by hop |
| --- | --- | --- |
| along [1 0 0] | 0.134 | 13 |
| in all three directions | 0.341 | 10 |

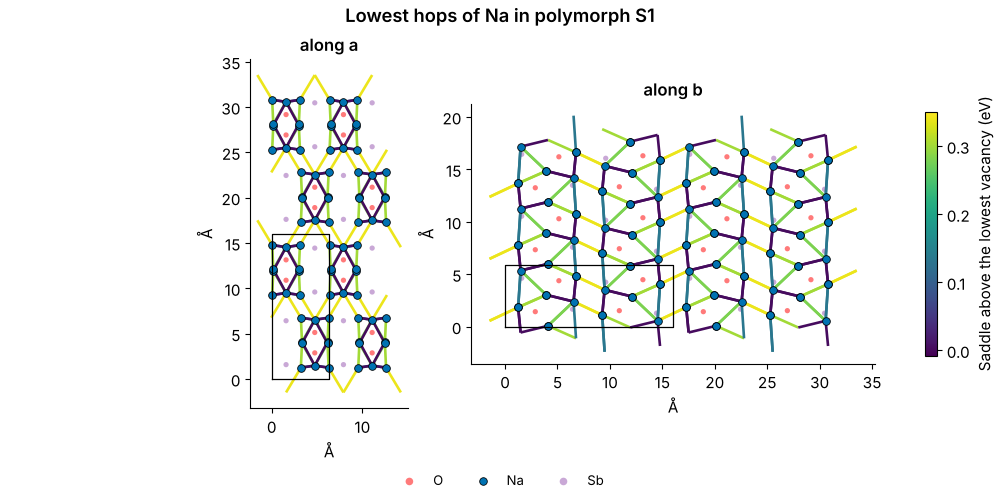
The Na sites of polymorph S1 (outlined) and the hops between them whose saddles lie at most 0.34 eV above the lowest vacancy, drawn as straight lines and coloured by that height. They cross the crystal in all three directions. The black outline is the smallest cell (a, b, c = 5.91, 6.33, 16.03 Å; α, β, γ = 90°, 90°, 90°), whose axes needn't be the conventional cell's. Hops that overlap in projection may lie at different depths. Some lines join two sites that share one split vacancy.

A vacancy's strain and charge reach its images, so the limiting hops were found again in 3×3×1 cells (252 sites, 16.0 Å wide). The largest of the changes in a hop's forward barrier, its backward barrier and its saddle's height above the band's lowest point is taken as the error, or 0.01 eV if it's less.

| Hop | The band's energies in the larger box (eV) | Forward and back there (eV) | In the first box (eV) |
| --- | --- | --- | --- |
| 10 | 0.000, 0.021, 0.083, 0.204, 0.328, 0.383, 0.290, 0.104, -0.001 | 0.383, 0.384 | 0.338, 0.339 |
| 13 | 0.000, 0.065, 0.087, 0.055, 0.078, 0.120, 0.086, 0.023, -0.001 | 0.120, 0.121 | 0.130, 0.133 |

An Na vacancy crosses the crystal along [1 0 0] over 0.13 ± 0.01 eV and in all three directions over 0.34 ± 0.05 eV. The error is the change in the limiting hop's own barrier in a larger box,
  though a way in more directions may need an earlier row's hop too, and share its error. It leaves out any change in that hop's height above the lowest vacancy, and the potential's own error. Of the 15 bands, 1 did not converge and is left out, so an easier way may exist.

With no vacancies put in, the molecular dynamics of the perfect crystal resolved a D for Na at 725, 950 and 1150 K. At 1150 K it was 5.2 × 10⁻⁵ cm²/s, with 177 of 180 atoms beyond 2 Å and 142 beyond 6 Å. Of the other atoms 0% went beyond 2 Å.

## A check in DFT

Hop 13, which sets a crossing, was found again in 2×1×1 cells (55 atoms, 6.3 Å wide). VASP then gave the energies of its lower end and its saddle in r²SCAN+rVV10, at 600 eV on a 2×3×1 mesh, with the same charge and without relaxing again. The forces that DFT finds there show how far the geometries are from its own.

| Point | Energy (eV) | Gap (eV) | Largest force (eV/Å) | Root mean square (eV/Å) | On the ion (eV/Å) |
| --- | --- | --- | --- | --- | --- |
| Lower end | -425.4803 | 1.33 | 0.045 | 0.021 | 0.031 |
| Saddle | -425.3182 | 1.25 | 0.044 | 0.021 | 0.026 |

In the potential, that box's band has energies of 0.000, 0.043, 0.148, 0.081, 0.029, -0.001, -0.002, 0.000, -0.004 eV, so its barrier is 0.148 − (-0.004) = 0.153 eV. DFT's is -425.3182 − (-425.4803) = 0.162 eV.

For one limiting hop in a box of 55 atoms, r²SCAN+rVV10 gives 0.16 eV at the potential's geometries, where the potential gives 0.15. This is the hop's own barrier, from its lower end, which in the first box was 0.13 eV.

## Hops of an O vacancy

Taking out one O ion leaves a cell of charge +2, by the nominal charges, and that was given to the potential. The box was 2×2×1 cells, with 112 sites and a width of 11.8 Å. All energies are differences at one charge. In Pnma the cell's 4 O sites are of 1 kind, with 3 distinct hops of up to 6.5 Å. All were calculated. A longer hop, or a way through another element's sites, can be easier, so the barriers below are upper bounds in that respect.

For each hop both ends were relaxed, and a band of seven images between them was relaxed with its highest image climbing to the saddle, until no nudged force was over 0.03 eV/Å. Each band follows, with the moving ion's fractional coordinates. Energies are measured from the lowest point of all the bands, which is the vacancy's lowest form and can lie between two sites. A band can settle on a ridge or fail to converge, so those that failed, and those within 0.25 eV of the highest crossing, were tried twice more from other starts. The lowest is kept.

Hop 1 takes the ion from the site of atom 4 in cell [−1 0 0] to that of atom 1. At the highest image its neighbours are Na at 2.12, Na at 2.12, Na at 2.27, Na at 2.29, Na at 3.44, Na at 3.44 Å. The tries that converged had saddles at 1.162, 1.162 and 1.162 eV.

| Path (Å) | x | y | z | Energy (eV) |
| --- | --- | --- | --- | --- |
| 0.00 | -0.253 | 0.750 | 0.321 | 0.000 |
| 0.75 | -0.233 | 0.750 | 0.314 | 0.058 |
| 1.50 | -0.196 | 0.750 | 0.302 | 0.228 |
| 2.24 | -0.152 | 0.750 | 0.291 | 0.466 |
| 2.97 | -0.075 | 0.750 | 0.272 | 0.865 |
| 3.71 | 0.022 | 0.750 | 0.253 | 1.162 |
| 4.66 | 0.143 | 0.750 | 0.226 | 0.695 |
| 5.62 | 0.211 | 0.750 | 0.193 | 0.142 |
| 6.58 | 0.241 | 0.750 | 0.179 | 0.001 |

Hop 2 takes the ion from the site of atom 1 in cell [−1 0 0] to that of atom 1. At the highest image its neighbours are Na at 2.04, Na at 2.24, Na at 2.25, Na at 2.25, Na at 2.25, O at 2.80 Å.

| Path (Å) | x | y | z | Energy (eV) |
| --- | --- | --- | --- | --- |
| 0.00 | -0.756 | 0.750 | 0.180 | 0.001 |
| 1.07 | -0.665 | 0.750 | 0.177 | 0.313 |
| 2.14 | -0.519 | 0.750 | 0.160 | 1.462 |
| 3.21 | -0.370 | 0.745 | 0.164 | 2.922 |
| 4.27 | -0.217 | 0.744 | 0.179 | 3.708 |
| 5.22 | -0.083 | 0.744 | 0.173 | 3.167 |
| 6.15 | 0.054 | 0.748 | 0.166 | 1.624 |
| 7.07 | 0.167 | 0.750 | 0.174 | 0.467 |
| 8.00 | 0.243 | 0.750 | 0.179 | 0.000 |

Hop 3 takes the ion from the site of atom 1 in cell [0 −1 0] to that of atom 1. At the highest image its neighbours are Na at 2.20, Na at 2.21, Na at 2.21, Na at 2.26, Na at 2.29, Na at 2.56 Å. The tries that converged had saddles at 2.726, 2.727 and 2.727 eV.

| Path (Å) | x | y | z | Energy (eV) |
| --- | --- | --- | --- | --- |
| 0.00 | 0.240 | -0.250 | 0.180 | 0.000 |
| 1.61 | 0.246 | -0.215 | 0.178 | 0.335 |
| 3.23 | 0.237 | -0.009 | 0.167 | 2.007 |
| 4.83 | 0.268 | 0.160 | 0.188 | 2.726 |
| 6.49 | 0.273 | 0.247 | 0.194 | 2.643 |
| 8.14 | 0.270 | 0.332 | 0.189 | 2.721 |
| 9.76 | 0.236 | 0.502 | 0.167 | 2.079 |
| 11.36 | 0.246 | 0.711 | 0.177 | 0.383 |
| 12.96 | 0.240 | 0.750 | 0.180 | 0.000 |

A hop's forward barrier is its saddle less its start, and its backward one the saddle less its end. The last column is the furthest that any other atom ends from where it began, which is large when the hop rearranges its surroundings.

| Hop | Length (Å) | Start (eV) | Saddle (eV) | End (eV) | Forward (eV) | Back (eV) | Steps | Others move (Å) |
| --- | --- | --- | --- | --- | --- | --- | --- | --- |
| 1 | 3.71 | 0.000 | 1.162 | 0.001 | 1.162 | 1.161 | 75 | 0.56 |
| 2 | 5.91 | 0.001 | 3.708 | 0.000 | 3.707 | 3.708 | 64 | 0.53 |
| 3 | 6.33 | 0.000 | 2.726 | 0.000 | 2.726 | 2.726 | 66 | 0.56 |

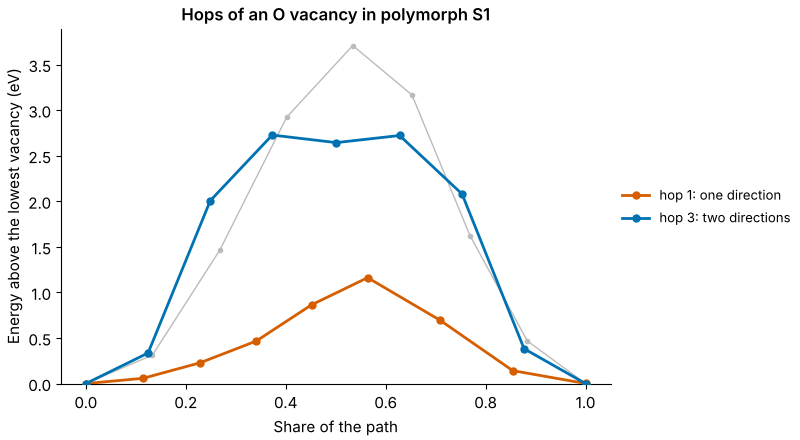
The energy along 3 hops of an O vacancy in polymorph S1, with a point for each image of the band. The coloured ones are those that first open a way across the crystal.

The ends also give a vacancy's energy on each kind of site. Where the lowest and highest differ, the vacancy can relax in more than one way.

| Atoms | Lowest end (eV) | Highest end (eV) |
| --- | --- | --- |
| 1, 2, 3 and 4 | 0.000 | 0.001 |

An easy hop may only rattle a vacancy between two sites. So the hops and their copies under the symmetry were added in order of their saddles, until they joined a site to its own image in another cell. That saddle, measured from the lowest vacancy, is the barrier to crossing the crystal.

| Crosses | Barrier (eV) | Set by hop |
| --- | --- | --- |
| along [1 0 0] | 1.162 | 1 |
| within the (0 0 1) planes | 2.726 | 3 |

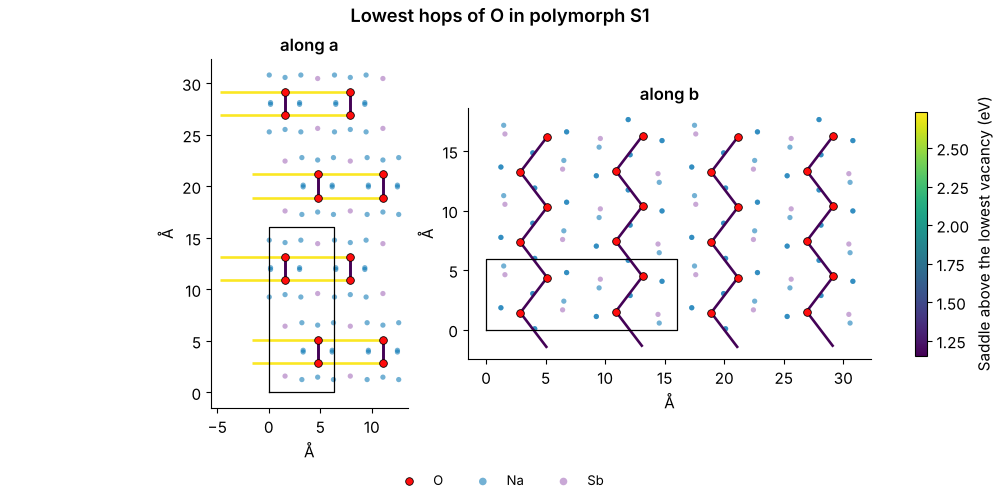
The O sites of polymorph S1 (outlined) and the hops between them whose saddles lie at most 2.73 eV above the lowest vacancy, drawn as straight lines and coloured by that height. They cross the crystal within the (0 0 1) planes. The black outline is the smallest cell (a, b, c = 5.91, 6.33, 16.03 Å; α, β, γ = 90°, 90°, 90°), whose axes needn't be the conventional cell's. Hops that overlap in projection may lie at different depths.

A vacancy's strain and charge reach its images, so the limiting hop was found again in 3×3×1 cells (252 sites, 16.0 Å wide). The largest of the changes in a hop's forward barrier, its backward barrier and its saddle's height above the band's lowest point is taken as the error, or 0.01 eV if it's less.

| Hop | The band's energies in the larger box (eV) | Forward and back there (eV) | In the first box (eV) |
| --- | --- | --- | --- |
| 1 | 0.000, 0.070, 0.302, 0.760, 1.134, 0.826, 0.363, 0.082, -0.001 | 1.134, 1.134 | 1.162, 1.161 |

An O vacancy crosses the crystal along [1 0 0] over 1.16 ± 0.03 eV and within the (0 0 1) planes over 2.73 eV. The error is the change in the limiting hop's own barrier in a larger box,
  though a way in more directions may need an earlier row's hop too, and share its error. It leaves out any change in that hop's height above the lowest vacancy, and the potential's own error. No chain of the hops tried crosses it in the third direction.

With no vacancies put in, no diffusion of O through the framework was resolved in 40 ps at up to 1150 K.

## Diffusion of Na with vacancies

A perfect crystal this small has no vacancies, so 4 of its 180 Na ions were taken out, the first at random and the rest far from it, and the cell was given a charge of -4. That stands for a doped sample whose dopants don't trap the vacancies. Each run had the lattice of the perfect crystal at its temperature, settled for 10 ps and was followed for 120 ps. D is a sixth of the slope of the mean squared displacement, between a tenth and four tenths of the run, with an error from resampling the ions. A hop is a move of over 1.8 Å in 2 ps. A run counts if under a tenth of the other atoms ended over 2 Å from where they began, and either D is over three times its error with ten ions beyond 2 Å, or over twice its error with five beyond 6 Å.

| Time (ps) | 300 K (Å²) | 510 K (Å²) | 720 K (Å²) | 940 K (Å²) | 1150 K (Å²) |
| --- | --- | --- | --- | --- | --- |
| 0.1 | 0.150 | 0.265 | 0.393 | 0.541 | 0.699 |
| 0.2 | 0.197 | 0.370 | 0.599 | 0.909 | 1.285 |
| 0.3 | 0.193 | 0.386 | 0.683 | 1.146 | 1.761 |
| 0.6 | 0.193 | 0.403 | 0.808 | 1.623 | 2.873 |
| 1.1 | 0.209 | 0.472 | 0.999 | 2.307 | 4.489 |
| 2.0 | 0.233 | 0.572 | 1.336 | 3.517 | 7.337 |
| 3.6 | 0.271 | 0.735 | 1.873 | 5.552 | 12.161 |
| 6.6 | 0.330 | 1.030 | 2.856 | 9.126 | 20.842 |
| 12.0 | 0.451 | 1.499 | 4.584 | 15.197 | 35.836 |
| 18.0 | 0.558 | 1.909 | 6.259 | 21.942 | 52.535 |
| 24.0 | 0.629 | 2.321 | 7.876 | 28.487 | 69.178 |
| 30.0 | 0.670 | 2.740 | 9.134 | 35.009 | 85.149 |
| 36.0 | 0.667 | 3.109 | 10.683 | 41.769 | 101.256 |
| 42.0 | 0.689 | 3.309 | 12.060 | 48.576 | 118.235 |
| 48.0 | 0.643 | 3.666 | 13.443 | 55.660 | 135.617 |

The Nernst–Einstein conductivity is σ = n q² D / kT, which takes the ions to move independently. The second conductivity uses the displacement of all the ions together over 5 ps, which includes their correlations but is noisier, and counts hops that are later undone. Where under two ions went beyond 6 Å, the motion may be only local, and both are upper limits.

| T (K) | Hops | Ions beyond 2 Å | Beyond 6 Å | Other atoms moved (%) | D (cm²/s) | Principal values of D (cm²/s) | σ, independent (S/cm) | σ, together (S/cm) |
| --- | --- | --- | --- | --- | --- | --- | --- | --- |
| 300 | 58 | 18 | 0 | 0 | at most 8.67e-8 ± 2.22e-8 | 1.84e-7, 6.87e-8, 7.56e-9 | 1.70e-2 | 1.19e-1 ± 2.92e-2 |
| 510 | 224 | 60 | 9 | 0 | 1.00e-6 ± 1.68e-7 | 2.23e-6, 6.24e-7, 1.49e-7 | 1.13e-1 | 3.57e-1 ± 9.89e-2 |
| 720 | 759 | 129 | 45 | 0 | 4.07e-6 ± 3.55e-7 | 8.08e-6, 2.47e-6, 1.65e-6 | 3.14e-1 | 1.05e0 ± 2.19e-1 |
| 940 | 2604 | 176 | 149 | 0 | 1.86e-5 ± 1.21e-6 | 2.58e-5, 1.64e-5, 1.36e-5 | 1.05e0 | 1.53e0 ± 2.62e-1 |
| 1150 | 5251 | 175 | 166 | 0 | 4.59e-5 ± 2.32e-6 | 5.81e-5, 4.31e-5, 3.65e-5 | 2.01e0 | 2.57e0 ± 3.62e-1 |

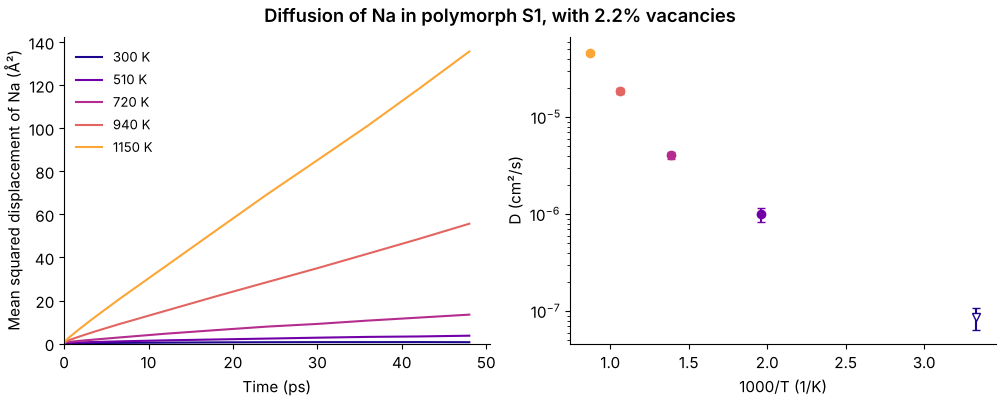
The mean squared displacement of Na in polymorph S1 with 2.2% of its sites empty, and its diffusion coefficient against inverse temperature in the runs with a resolved D and an intact framework. Open triangles are upper limits, from runs in which under two ions went 6 Å, and no line is fitted to them.

At 1150 K the slope is 2.755 Å²/ps, so D = 2.755/6 Å²/ps = 4.59 × 10⁻⁵ cm²/s. There n = 176/6513 Å³ = 2.70 × 10²² cm⁻³, q = e and kT = 0.0991 eV. So σ = 2.70 × 10²² × 1.602 × 10⁻¹⁹ × 4.59 × 10⁻⁵ / 0.0991 = 2.01 S/cm.

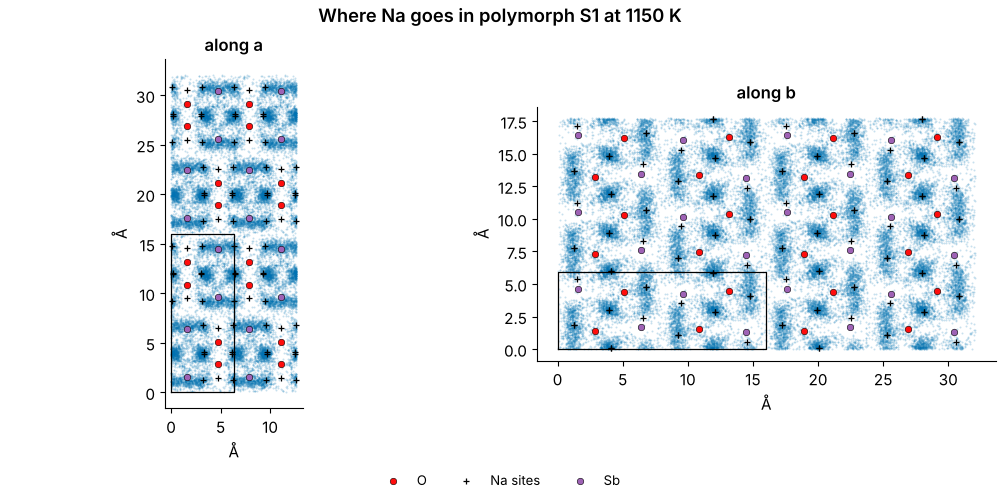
The positions that Na took in polymorph S1 at 1150 K (small dots), from 40 frames folded into one cell and repeated. Crosses are its sites at rest, and circles the other atoms.

With 4 vacancies on 180 Na sites (2.2%), Na has a D of 4.6 × 10⁻⁵ cm²/s at 1150 K, which by Nernst and Einstein is a conductivity of 2.0 S/cm. The runs don't lie on one Arrhenius line, so no activation energy is given. The number of vacancies was chosen and not calculated. The perfect crystal's D at 1150 K is 5.24 × 10⁻⁵/4.59 × 10⁻⁵ = 114% of that with vacancies at 1150 K. So there much of the motion needs no vacancy put in, and a colder crystal need not follow the same trend.
